# Powder patterns and thermal motion: TiMn2Se4O2, polymorph S24

DFT here is VASP in r²SCAN+rVV10.

The nominal charges in TiMn2Se4O2 are Ti +4, Mn +4, Se -2 and O -2.

The phonons here are calculated in the learned interatomic potential that was used for the structure search.

A powder pattern is how a laboratory would recognise the phase. The lines' places follow from the cell by Bragg's law, λ = 2d sin θ, and their strengths from the structure factor F = Σ f·exp(−2π² g·U·g)·exp(2πi g·r), summed over the atoms. Here g is the reciprocal vector of length 1/d, r an atom's place, U its tensor of mean square displacements, and f its scattering strength. For X-rays f starts at the atomic number and falls with sin θ/λ, and for neutrons it's a fixed length, which doesn't grow with the atomic number. Both come from standard tables for neutral, natural atoms. The wavelength is set to λ = 1.5406 Å (copper Kα₁) throughout.

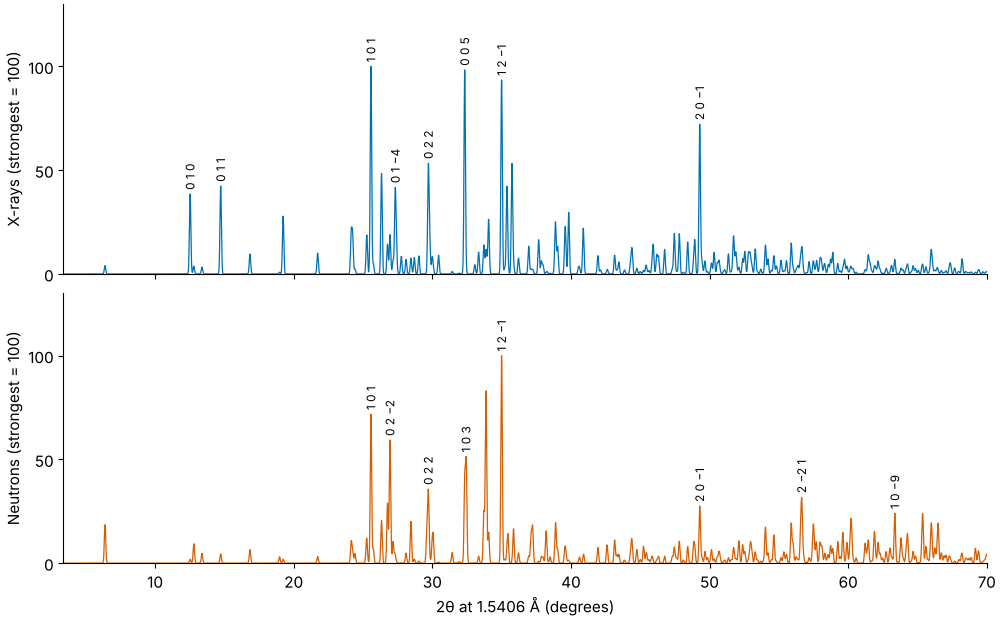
The calculated powder pattern of S24, for X-rays (top) and neutrons (bottom). Lines are given a full width of 0.12°, and some strong peaks are labelled, in the conventional cell of S24, by the reflection that adds the most at their top.

## Polymorph S24

DFT's static cell, in P1, has a = 3.699, b = 7.111 and c = 13.987 Å, with α = 96.7°, β = 95.2° and γ = 90.0°. No thermal expansion could be calculated for it, so that cell is used, and a warm sample's lines would shift.

Its harmonic phonons in the learned potential aren't all real as interpolated, so no thermal factors are applied, and the lines at high angles are too strong.

### The strongest X-ray line, worked through

For 1 0 1, d = 3.4808 Å, so 2θ = 25.57° and sin θ/λ = 0.1436 per Å. Each element's sum is over its atoms in the calculated cell of 18, and holds their phases.

| Element | f (electrons) | Sum, real part | Imaginary part |
| --- | --- | --- | --- |
| O | 6.58 | 0.464 | 1.187 |
| Ti | 17.85 | −0.198 | −0.699 |
| Mn | 20.99 | 2.505 | 0.911 |
| Se | 29.47 | −4.092 | −6.238 |

Adding f times each sum gives |F| = 182.7 electrons. The line's strength is |F|² times the number of equivalent reflections, 2, times the Lorentz and polarisation factor (1 + cos²2θ)/(sin²θ·cos θ) = 38.0. Neutrons have the same form without the factor 1 + cos²2θ.

### Lines

From 2θ = 3.1° to 70°, 283 distinct reflections reach 1% of the strongest for X-rays or for neutrons. These are the 150 strongest. Reflections that overlap are listed apart.

| h k l | d (Å) | 2θ (°) | Equivalents | X-ray F (electrons) | X-ray strength (strongest = 100) | Neutron F (fm) | Neutron strength (strongest = 100) |
| --- | --- | --- | --- | --- | --- | --- | --- |
| 0 0 1 | 13.8322 | 6.38 | 2 | 8.9 | 4.0 | 7.6 | 22.6 |
| 0 1 0 | 7.0613 | 12.53 | 2 | 54.4 | 38.5 | 4.6 | 2.2 |
| 0 0 2 | 6.9161 | 12.79 | 2 | 17.4 | 3.8 | 10.7 | 11.4 |
| 0 1 −1 | 6.6125 | 13.38 | 2 | 17.2 | 3.4 | 7.9 | 5.7 |
| 0 1 1 | 6.0091 | 14.73 | 2 | 67.3 | 42.4 | 8.5 | 5.4 |
| 0 1 −2 | 5.2604 | 16.84 | 2 | 36.7 | 9.6 | 11.8 | 8.0 |
| 0 0 3 | 4.6107 | 19.23 | 2 | 71.7 | 27.8 | 7.2 | 2.3 |
| 0 1 −3 | 4.0873 | 21.73 | 2 | 48.8 | 10.0 | 10.6 | 3.9 |
| 1 0 0 | 3.6831 | 24.14 | 2 | 75.0 | 19.0 | 20.7 | 12.3 |
| 0 1 3 | 3.6679 | 24.25 | 2 | 73.6 | 18.1 | 15.2 | 6.6 |
| 1 0 −1 | 3.6430 | 24.41 | 2 | 26.5 | 2.3 | 14.2 | 5.7 |
| 0 2 −1 | 3.5218 | 25.27 | 2 | 78.1 | 18.7 | 22.9 | 13.8 |
| 1 0 1 | 3.4808 | 25.57 | 2 | 182.7 | 100.0 | 58.4 | 87.5 |
| 0 0 4 | 3.4581 | 25.74 | 2 | 39.7 | 4.6 | 18.1 | 8.3 |
| 1 0 −2 | 3.3818 | 26.33 | 2 | 131.2 | 48.5 | 32.1 | 25.1 |
| 0 2 1 | 3.3283 | 26.76 | 2 | 72.6 | 14.3 | 38.7 | 35.2 |
| 0 2 −2 | 3.3063 | 26.95 | 2 | 84.0 | 18.9 | 55.8 | 72.2 |
| 1 −1 0 | 3.2802 | 27.16 | 2 | 49.2 | 6.4 | 23.4 | 12.5 |
| 1 1 −1 | 3.2646 | 27.30 | 2 | 46.9 | 5.7 | 15.3 | 5.3 |
| 0 1 −4 | 3.2611 | 27.33 | 2 | 114.6 | 34.2 | 3.4 | 0.3 |
| 1 1 0 | 3.2512 | 27.41 | 2 | 64.4 | 10.7 | 6.4 | 0.9 |
| −1 1 1 | 3.2111 | 27.76 | 2 | 58.0 | 8.5 | 3.5 | 0.3 |
| 1 −1 1 | 3.1727 | 28.10 | 2 | 53.5 | 7.0 | 16.6 | 5.9 |
| 1 0 2 | 3.1341 | 28.46 | 2 | 56.3 | 7.6 | 34.2 | 24.5 |
| 1 1 −2 | 3.1083 | 28.70 | 2 | 58.1 | 7.9 | 10.8 | 2.4 |
| 1 1 1 | 3.0739 | 29.03 | 2 | 61.6 | 8.7 | 8.0 | 1.3 |
| 1 0 −3 | 3.0154 | 29.60 | 2 | 11.2 | 0.3 | 30.9 | 18.5 |
| 0 2 2 | 3.0045 | 29.71 | 2 | 152.4 | 50.6 | 46.1 | 41.1 |
| −1 1 2 | 2.9950 | 29.81 | 2 | 84.4 | 15.4 | 11.4 | 2.5 |
| 0 2 −3 | 2.9776 | 29.99 | 2 | 58.3 | 7.3 | 22.4 | 9.5 |
| 0 1 4 | 2.9705 | 30.06 | 2 | 36.4 | 2.8 | 26.9 | 13.7 |
| 1 −1 2 | 2.9336 | 30.45 | 2 | 66.1 | 9.0 | 5.9 | 0.6 |
| 1 1 −3 | 2.8440 | 31.43 | 2 | 24.8 | 1.2 | 19.0 | 6.2 |
| 0 0 5 | 2.7664 | 32.33 | 2 | 232.7 | 98.3 | 53.6 | 47.3 |
| 1 0 3 | 2.7573 | 32.44 | 2 | 16.8 | 0.5 | 58.8 | 56.6 |
| 0 1 −5 | 2.6855 | 33.34 | 2 | 78.9 | 10.6 | 16.1 | 4.0 |
| 0 2 3 | 2.6562 | 33.72 | 2 | 91.5 | 13.9 | 44.0 | 29.5 |
| 1 0 −4 | 2.6446 | 33.87 | 2 | 78.5 | 10.1 | 81.4 | 100.0 |
| 0 2 −4 | 2.6302 | 34.06 | 2 | 127.1 | 26.2 | 34.7 | 18.0 |
| 1 −2 0 | 2.5627 | 34.99 | 2 | 161.1 | 39.7 | 64.8 | 59.7 |
| 1 2 −1 | 2.5614 | 35.00 | 2 | 190.1 | 55.2 | 67.1 | 64.0 |
| 1 2 0 | 2.5350 | 35.38 | 2 | 166.6 | 41.4 | 19.7 | 5.4 |
| 1 −2 1 | 2.5297 | 35.46 | 2 | 40.1 | 2.4 | 33.4 | 15.4 |
| −1 2 1 | 2.5100 | 35.74 | 2 | 190.1 | 52.7 | 6.6 | 0.6 |
| 1 2 −2 | 2.5025 | 35.86 | 2 | 19.2 | 0.5 | 36.6 | 18.2 |
| 0 1 5 | 2.4786 | 36.21 | 2 | 73.5 | 7.7 | 21.4 | 6.1 |
| 1 2 1 | 2.4307 | 36.95 | 2 | 99.3 | 13.4 | 17.9 | 4.1 |
| 1 −2 2 | 2.4203 | 37.12 | 2 | 40.4 | 2.2 | 35.6 | 16.2 |
| 1 0 4 | 2.4133 | 37.23 | 2 | 18.7 | 0.5 | 37.2 | 17.6 |
| −1 2 2 | 2.3861 | 37.67 | 2 | 112.6 | 16.5 | 9.2 | 1.1 |
| 1 2 −3 | 2.3742 | 37.86 | 2 | 68.7 | 6.1 | 17.5 | 3.8 |
| 0 3 0 | 2.3538 | 38.21 | 2 | 23.4 | 0.7 | 39.1 | 18.5 |
| 1 0 −5 | 2.3160 | 38.85 | 2 | 89.8 | 9.8 | 20.2 | 4.8 |
| 0 2 −5 | 2.3139 | 38.89 | 2 | 106.1 | 13.6 | 32.6 | 12.5 |
| 0 3 −2 | 2.3129 | 38.91 | 2 | 55.2 | 3.7 | 26.2 | 8.0 |
| 0 0 6 | 2.3054 | 39.04 | 2 | 103.9 | 13.0 | 25.9 | 7.8 |
| 0 3 1 | 2.2765 | 39.56 | 2 | 84.6 | 8.4 | 25.3 | 7.3 |
| 1 2 2 | 2.2742 | 39.60 | 2 | 113.8 | 15.1 | 12.2 | 1.7 |
| 1 −2 3 | 2.2610 | 39.84 | 2 | 158.0 | 28.7 | 8.6 | 0.8 |
| 1 2 −4 | 2.2056 | 40.88 | 2 | 131.9 | 18.9 | 0.6 | 0.0 |
| 0 3 −3 | 2.2042 | 40.91 | 2 | 57.6 | 3.6 | 22.2 | 5.3 |
| 0 3 2 | 2.1523 | 41.94 | 2 | 92.7 | 8.8 | 30.0 | 9.2 |
| 1 0 5 | 2.1208 | 42.60 | 2 | 29.7 | 0.9 | 30.2 | 9.1 |
| 1 2 3 | 2.0948 | 43.15 | 2 | 97.0 | 9.0 | 37.3 | 13.6 |
| 1 −2 4 | 2.0808 | 43.46 | 2 | 78.1 | 5.8 | 23.0 | 5.1 |
| 1 0 −6 | 2.0399 | 44.37 | 2 | 84.9 | 6.5 | 32.4 | 9.7 |
| −1 2 4 | 2.0377 | 44.42 | 2 | 89.9 | 7.3 | 24.5 | 5.6 |
| 1 2 −5 | 2.0236 | 44.75 | 2 | 55.7 | 2.7 | 29.6 | 8.0 |
| 0 3 3 | 2.0030 | 45.23 | 2 | 44.4 | 1.7 | 33.3 | 10.0 |
| 1 3 0 | 1.9737 | 45.95 | 2 | 112.9 | 10.6 | 3.0 | 0.1 |
| 0 1 −7 | 1.9639 | 46.19 | 2 | 104.2 | 9.0 | 14.2 | 1.8 |
| −1 3 1 | 1.9590 | 46.31 | 2 | 100.0 | 8.2 | 21.3 | 3.9 |
| 1 −3 2 | 1.9414 | 46.75 | 2 | 121.3 | 11.8 | 22.1 | 4.1 |
| 1 2 4 | 1.9143 | 47.46 | 2 | 156.3 | 18.9 | 26.8 | 5.9 |
| 1 −2 5 | 1.9008 | 47.81 | 2 | 159.5 | 19.4 | 39.7 | 12.8 |
| 1 0 6 | 1.8784 | 48.42 | 2 | 144.1 | 15.4 | 34.9 | 9.7 |
| 1 −1 6 | 1.8628 | 48.85 | 2 | 81.4 | 4.8 | 33.9 | 9.1 |
| −1 2 5 | 1.8599 | 48.93 | 2 | 144.8 | 15.2 | 31.9 | 8.0 |
| 2 0 −1 | 1.8477 | 49.28 | 2 | 254.5 | 46.1 | 51.0 | 20.2 |
| 1 2 −6 | 1.8466 | 49.31 | 2 | 188.9 | 25.4 | 41.6 | 13.4 |
| 2 0 0 | 1.8416 | 49.45 | 2 | 92.6 | 6.1 | 20.7 | 3.3 |
| 0 2 6 | 1.8339 | 49.67 | 2 | 70.1 | 3.4 | 29.0 | 6.4 |
| 0 2 −7 | 1.8180 | 50.14 | 2 | 87.8 | 5.3 | 32.2 | 7.8 |
| 1 0 −7 | 1.8117 | 50.33 | 2 | 123.8 | 10.4 | 18.6 | 2.6 |
| 2 0 1 | 1.8040 | 50.55 | 2 | 88.7 | 5.3 | 21.7 | 3.5 |
| 1 1 −7 | 1.7999 | 50.68 | 2 | 96.7 | 6.2 | 29.4 | 6.4 |
| 0 4 −1 | 1.7776 | 51.36 | 2 | 116.5 | 8.8 | 20.2 | 3.0 |
| 2 0 −3 | 1.7668 | 51.70 | 2 | 93.0 | 5.5 | 15.4 | 1.7 |
| 0 4 0 | 1.7653 | 51.74 | 2 | 126.9 | 10.3 | 29.8 | 6.4 |
| 0 4 −2 | 1.7609 | 51.88 | 2 | 118.8 | 8.9 | 17.2 | 2.1 |
| 0 3 −6 | 1.7535 | 52.12 | 2 | 69.3 | 3.0 | 40.2 | 11.4 |
| 1 2 5 | 1.7452 | 52.39 | 2 | 108.5 | 7.3 | 39.2 | 10.8 |
| 2 0 2 | 1.7404 | 52.54 | 2 | 132.3 | 10.8 | 31.1 | 6.7 |
| 1 3 −5 | 1.7323 | 52.81 | 2 | 102.7 | 6.4 | 14.3 | 1.4 |
| 0 0 8 | 1.7290 | 52.91 | 2 | 119.4 | 8.6 | 32.5 | 7.3 |
| 0 1 −8 | 1.7271 | 52.98 | 2 | 48.5 | 1.4 | 31.7 | 6.9 |
| 0 4 −3 | 1.7176 | 53.29 | 2 | 142.1 | 12.0 | 31.2 | 6.7 |
| 0 3 5 | 1.6968 | 54.00 | 2 | 71.4 | 2.9 | 30.6 | 6.2 |
| −1 2 6 | 1.6956 | 54.04 | 2 | 142.0 | 11.6 | 49.3 | 16.2 |
| −1 3 4 | 1.6905 | 54.21 | 2 | 97.9 | 5.5 | 22.6 | 3.4 |
| 1 0 7 | 1.6785 | 54.64 | 2 | 124.9 | 8.8 | 50.3 | 16.5 |
| 0 4 2 | 1.6642 | 55.15 | 2 | 103.4 | 5.9 | 22.2 | 3.2 |
| 2 0 3 | 1.6587 | 55.34 | 2 | 40.6 | 0.9 | 28.7 | 5.3 |
| 0 4 −4 | 1.6531 | 55.55 | 2 | 109.0 | 6.4 | 28.6 | 5.2 |
| 0 2 7 | 1.6438 | 55.89 | 2 | 166.2 | 14.8 | 60.6 | 23.2 |
| 2 −2 0 | 1.6401 | 56.02 | 2 | 63.7 | 2.2 | 36.0 | 8.2 |
| 2 2 0 | 1.6256 | 56.57 | 2 | 94.6 | 4.7 | 52.4 | 17.0 |
| 2 −2 1 | 1.6236 | 56.64 | 2 | 77.0 | 3.1 | 50.7 | 15.9 |
| 1 0 −8 | 1.6233 | 56.66 | 2 | 103.7 | 5.6 | 45.5 | 12.8 |
| 1 3 −6 | 1.6224 | 56.69 | 2 | 92.0 | 4.4 | 32.9 | 6.7 |
| 0 3 −7 | 1.6097 | 57.18 | 2 | 108.3 | 5.9 | 23.0 | 3.2 |
| 2 2 −3 | 1.6024 | 57.46 | 2 | 29.2 | 0.4 | 45.0 | 12.3 |
| 2 0 −5 | 1.6021 | 57.48 | 2 | 101.0 | 5.1 | 31.1 | 5.8 |
| 1 −4 1 | 1.6004 | 57.54 | 2 | 40.7 | 0.8 | 39.3 | 9.3 |
| 1 4 −2 | 1.5964 | 57.70 | 2 | 42.0 | 0.9 | 39.1 | 9.2 |
| 2 2 1 | 1.5898 | 57.96 | 2 | 115.6 | 6.6 | 44.1 | 11.6 |
| 0 4 3 | 1.5874 | 58.06 | 2 | 107.3 | 5.6 | 24.5 | 3.6 |
| 2 −2 2 | 1.5864 | 58.10 | 2 | 30.0 | 0.4 | 32.1 | 6.1 |
| 1 4 −3 | 1.5708 | 58.73 | 2 | 121.9 | 7.1 | 41.7 | 10.2 |
| 2 0 4 | 1.5671 | 58.89 | 2 | 147.5 | 10.3 | 38.1 | 8.5 |
| −2 2 3 | 1.5585 | 59.24 | 2 | 101.0 | 4.8 | 45.2 | 11.8 |
| 1 4 1 | 1.5497 | 59.61 | 2 | 64.9 | 1.9 | 54.8 | 17.2 |
| −1 1 8 | 1.5467 | 59.74 | 2 | 112.2 | 5.8 | 8.6 | 0.4 |
| 1 −4 3 | 1.5428 | 59.91 | 2 | 87.3 | 3.5 | 37.9 | 8.2 |
| 2 2 2 | 1.5369 | 60.16 | 2 | 65.9 | 2.0 | 39.6 | 8.8 |
| −1 4 2 | 1.5352 | 60.23 | 2 | 73.8 | 2.5 | 60.4 | 20.6 |
| 1 0 8 | 1.5128 | 61.22 | 2 | 16.2 | 0.1 | 35.7 | 7.0 |
| 2 0 −6 | 1.5077 | 61.45 | 2 | 143.2 | 8.9 | 48.8 | 13.0 |
| 1 4 2 | 1.4985 | 61.87 | 2 | 49.8 | 1.1 | 41.7 | 9.4 |
| −2 2 4 | 1.4975 | 61.91 | 2 | 84.3 | 3.0 | 45.6 | 11.2 |
| 2 2 −5 | 1.4923 | 62.15 | 2 | 120.5 | 6.1 | 47.3 | 12.0 |
| −1 4 3 | 1.4801 | 62.72 | 2 | 63.2 | 1.7 | 31.6 | 5.3 |
| 0 2 −9 | 1.4742 | 63.00 | 2 | 39.9 | 0.7 | 40.5 | 8.6 |
| 1 0 −9 | 1.4669 | 63.35 | 2 | 54.0 | 1.2 | 51.4 | 13.8 |
| 2 −2 4 | 1.4668 | 63.36 | 2 | 108.7 | 4.8 | 38.2 | 7.6 |
| 0 1 9 | 1.4663 | 63.38 | 2 | 51.4 | 1.1 | 40.7 | 8.6 |
| 1 2 7 | 1.4577 | 63.80 | 2 | 70.1 | 2.0 | 34.7 | 6.2 |
| 2 3 −1 | 1.4568 | 63.84 | 2 | 38.1 | 0.6 | 33.4 | 5.8 |
| 1 −2 8 | 1.4480 | 64.28 | 2 | 89.9 | 3.2 | 49.4 | 12.5 |
| 1 −3 7 | 1.4399 | 64.68 | 2 | 101.1 | 3.9 | 36.8 | 6.9 |
| −2 3 2 | 1.4266 | 65.36 | 2 | 38.4 | 0.6 | 43.0 | 9.2 |
| 1 −4 5 | 1.4262 | 65.38 | 2 | 80.8 | 2.5 | 59.6 | 17.8 |
| 2 2 −6 | 1.4220 | 65.60 | 2 | 88.8 | 3.0 | 36.7 | 6.7 |
| 0 4 5 | 1.4145 | 65.99 | 2 | 155.5 | 8.9 | 41.9 | 8.6 |
| 2 3 1 | 1.4142 | 66.01 | 2 | 20.0 | 0.1 | 46.1 | 10.5 |
| 1 2 −9 | 1.4097 | 66.25 | 2 | 69.2 | 1.8 | 42.1 | 8.7 |
| 2 3 −4 | 1.4054 | 66.48 | 2 | 27.7 | 0.3 | 37.1 | 6.7 |
| 1 4 −6 | 1.4049 | 66.50 | 2 | 44.9 | 0.7 | 54.2 | 14.3 |
| 2 −1 6 | 1.3736 | 68.22 | 2 | 127.4 | 5.6 | 16.8 | 1.3 |
| 1 −4 6 | 1.3570 | 69.18 | 2 | 50.4 | 0.8 | 43.5 | 8.7 |

## Limits

Texture, absorption, anomalous scattering and diffuse scattering are left out. No thermal factors or expansion could be calculated for S24, since too many of its interpolated phonons in the learned potential are imaginary. The neutron pattern is the nuclei's alone, with no magnetic lines. Fluorescence from Mn would raise the background at this wavelength (copper Kα₁).
